# The statistical mechanics of GdHoScSnBr11

The nominal charges in GdHoScSnBr11 are Gd +3, Ho +3, Sc +3, Sn +2 and Br -1. This works out the orderings within each of its polymorphs, which polymorph is lowest at each temperature, and whether it would split into other compounds. These energies come from a learned interatomic potential, not from DFT, and are for static structures at zero pressure. Heights are in meV per atom above the lowest state that the search found. A structure is given by its space group, its conventional cell in Å and degrees, and one atom of each site, with its Wyckoff position and fractional coordinates. Wave vectors and meshes refer to the primitive cell that was calculated, which isn't always the one printed. An atom's neighbours are those within 1.2 times the distance of its nearest, with each distance scaled by the two atoms' covalent radii, and any within the sum of those radii.

## Exchanges

The energy in eV to exchange two atoms and relax, from the cheapest to the dearest exchange tried:
In S2, in a cell of 60 atoms: Sc with Sn, 0.57 to 0.73; Sc with Gd, 0.43 to 0.53; Sc with Ho, 0.03 to 0.09; Sn with Gd, 0.11 to 0.36; Sn with Ho, 0.15 to 0.29; Gd with Ho, 0.09.
In S259, in a cell of 60 atoms: Sc with Sn, 0.26 to 0.58; Sc with Gd, 0.58 to 0.63; Sc with Ho, 0.25 to 0.36; Sn with Gd, 0.20 to 0.28; Sn with Ho, 0.08 to 0.40; Gd with Ho, 0.03.
In S337, in a cell of 60 atoms: Sc with Sn, 0.52 to 0.83; Sc with Gd, 0.35 to 0.52; Sc with Ho, 0.00 to 0.07; Sn with Gd, 0.12 to 0.33; Sn with Ho, 0.16 to 0.33; Gd with Ho, 0.07 to 0.10.

## Framework F1

Framework F1 was taken from state S2. In its cell of 60 atoms, Sc, Sn, Gd and Ho share sites, which gives 63063000 arrangements. With the shared sites taken as alike it has space group C2/m, and 8 symmetry operations map the cell on itself. 3791 distinct ones were relaxed. A lattice cluster expansion proposed most of them, by importance sampling, but every energy is the potential's own. In 33 the atoms left the framework as they relaxed.

The lowest ordering of F1:
P1; a 6.686, b 15.423, c 18.016, α 93.2, β 97.9, γ 97.0
Gd 0.974 0.450 0.621
Gd 0.024 0.550 0.382
Gd 0.476 0.950 0.619
Gd 0.526 0.050 0.380
Ho 0.767 0.406 0.134
Ho 0.024 0.663 0.135
Ho 0.733 0.094 0.866
Ho 0.476 0.838 0.865
Sc 0.224 0.586 0.861
Sc 0.985 0.344 0.861
Sc 0.275 0.914 0.139
Sc 0.515 0.156 0.140
Sn 0.814 0.299 0.387
Sn 0.187 0.701 0.614
Sn 0.313 0.799 0.386
Sn 0.687 0.201 0.614
Br 0.092 0.318 0.728
Br 0.591 0.676 0.901
Br 0.679 0.454 0.275
Br 0.386 0.304 0.099
Br 0.581 0.372 0.636
Br 0.739 0.467 0.470
Br 0.622 0.252 0.815
Br 0.398 0.765 0.185
Br 0.871 0.371 0.994
Br 0.030 0.294 0.533
Br 0.183 0.390 0.359
Br 0.319 0.546 0.729
Br 0.342 0.438 0.909
Br 0.907 0.683 0.275
Br 0.646 0.563 0.088
Br 0.815 0.610 0.641
Br 0.973 0.707 0.469
Br 0.858 0.494 0.820
Br 0.151 0.504 0.177
Br 0.126 0.628 0.994
Br 0.261 0.533 0.532
Br 0.417 0.628 0.364
Br 0.593 0.817 0.725
Br 0.114 0.196 0.901
Br 0.181 0.954 0.272
Br 0.908 0.825 0.100
Br 0.083 0.872 0.636
Br 0.240 0.968 0.468
Br 0.102 0.735 0.815
Br 0.879 0.248 0.185
Br 0.373 0.872 0.006
Br 0.527 0.793 0.531
Br 0.684 0.890 0.360
Br 0.821 0.046 0.726
Br 0.854 0.937 0.913
Br 0.409 0.182 0.273
Br 0.158 0.062 0.091
Br 0.318 0.110 0.641
Br 0.472 0.206 0.467
Br 0.349 0.996 0.823
Br 0.641 0.007 0.181
Br 0.628 0.130 0.006
Br 0.761 0.033 0.530
Br 0.920 0.128 0.365
Gd has 7 Br at 2.81–2.99 Å; Ho has 6 Br at 2.75–2.80 Å; Sc has 6 Br at 2.61–2.67 Å; Sn has 6 Br at 2.81–3.36 Å (uncounted ones from 3.39).
Volume 30.36 Å³/atom. Energy 0.0 meV/atom.

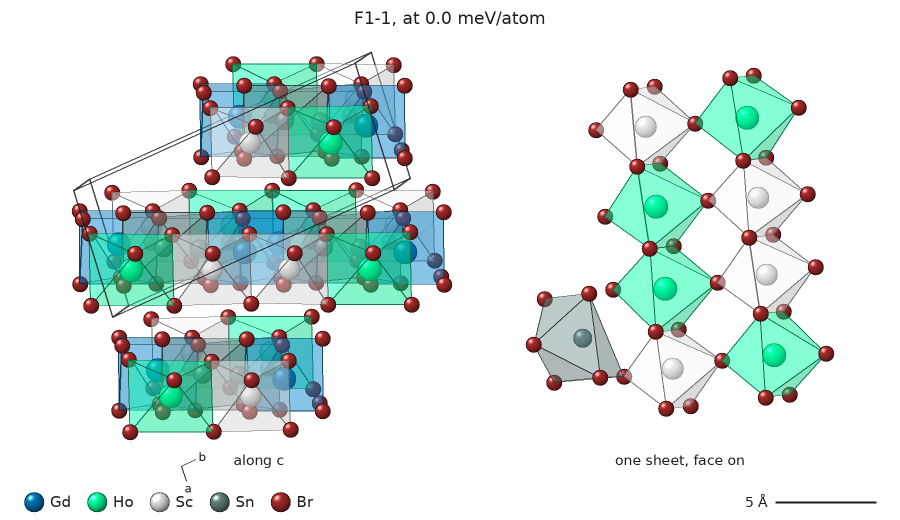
F1-1, at 0.0 meV/atom, seen along c (left) and as part of one sheet, face on (right), with its conventional cell outlined. Polyhedra are drawn round Gd, Ho, Sc and Sn.

The special quasirandom structure of F1, relaxed:
P1; a 6.696, b 15.432, c 18.182, α 93.1, β 98.2, γ 97.9
Gd 0.747 0.300 0.382
Gd 0.476 0.942 0.634
Gd 0.265 0.920 0.142
Gd 0.504 0.173 0.132
Ho 0.790 0.418 0.125
Ho 0.028 0.552 0.377
Ho 0.287 0.801 0.374
Ho 0.475 0.832 0.867
Sc 0.227 0.587 0.854
Sc 0.225 0.691 0.612
Sc 0.004 0.342 0.853
Sc 0.542 0.040 0.413
Sn 0.956 0.445 0.617
Sn 0.034 0.666 0.129
Sn 0.765 0.085 0.864
Sn 0.706 0.209 0.644
Br 0.109 0.307 0.722
Br 0.596 0.673 0.901
Br 0.689 0.451 0.275
Br 0.396 0.333 0.086
Br 0.556 0.365 0.625
Br 0.730 0.468 0.461
Br 0.640 0.252 0.801
Br 0.409 0.781 0.219
Br 0.874 0.373 0.985
Br 0.976 0.282 0.525
Br 0.149 0.386 0.368
Br 0.342 0.574 0.716
Br 0.364 0.440 0.890
Br 0.932 0.694 0.282
Br 0.641 0.571 0.094
Br 0.858 0.624 0.628
Br 0.001 0.712 0.464
Br 0.875 0.488 0.800
Br 0.158 0.506 0.193
Br 0.115 0.606 0.981
Br 0.268 0.548 0.527
Br 0.420 0.638 0.366
Br 0.567 0.792 0.721
Br 0.146 0.206 0.900
Br 0.216 0.968 0.297
Br 0.874 0.830 0.114
Br 0.087 0.842 0.634
Br 0.241 0.950 0.476
Br 0.094 0.734 0.817
Br 0.897 0.265 0.184
Br 0.358 0.856 0.007
Br 0.506 0.783 0.536
Br 0.679 0.892 0.379
Br 0.845 0.027 0.723
Br 0.858 0.918 0.913
Br 0.406 0.225 0.272
Br 0.115 0.072 0.099
Br 0.316 0.100 0.639
Br 0.445 0.191 0.458
Br 0.358 0.977 0.802
Br 0.648 0.020 0.185
Br 0.585 0.120 0.997
Br 0.758 0.030 0.541
Br 0.853 0.127 0.363
Gd has 6 to 8 Br at 2.70–3.30 Å; Ho has 6 to 8 Br at 2.72–3.14 Å; Sc has 6 or 7 Br at 2.55–2.99 Å; Sn has 5 to 7 Br at 2.76–3.27 Å (uncounted ones from 3.34).
Volume 30.61 Å³/atom. Energy +31.2 meV/atom.

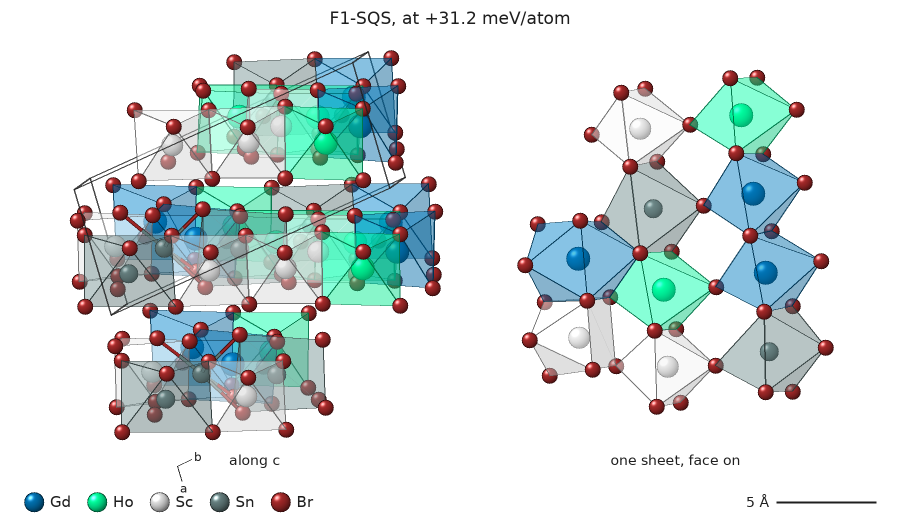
F1-SQS, at +31.2 meV/atom, seen along c (left) and as part of one sheet, face on (right), with its conventional cell outlined. Polyhedra are drawn round Gd, Ho, Sc and Sn where four to nine neighbours enclose it.

## Framework F2

Framework F2 was taken from state S259. In its cell of 60 atoms, Sc, Sn, Gd and Ho share sites, which gives 63063000 arrangements. With the shared sites taken as alike it has space group P1, and 4 symmetry operations map the cell on itself. 1726 distinct ones were relaxed. A lattice cluster expansion proposed most of them, by importance sampling, but every energy is the potential's own. In 25 the atoms left the framework as they relaxed.

The lowest ordering of F2:
P1; a 8.768, b 11.882, c 18.052, α 88.1, β 80.7, γ 79.2
Gd 0.188 0.809 0.119
Gd 0.254 0.920 0.358
Gd 0.689 0.309 0.120
Gd 0.756 0.419 0.359
Ho 0.282 0.060 0.605
Ho 0.663 0.168 0.874
Ho 0.918 0.426 0.874
Ho 0.026 0.803 0.604
Sc 0.411 0.917 0.878
Sc 0.533 0.312 0.600
Sc 0.775 0.554 0.600
Sc 0.170 0.675 0.878
Sn 0.413 0.070 0.126
Sn 0.530 0.159 0.353
Sn 0.913 0.571 0.126
Sn 0.030 0.658 0.352
Br 0.743 0.114 0.014
Br 0.463 0.702 0.831
Br 0.201 0.115 0.465
Br 0.716 0.772 0.641
Br 0.374 0.311 0.104
Br 0.253 0.129 0.271
Br 0.113 0.894 0.918
Br 0.588 0.095 0.555
Br 0.355 0.988 0.743
Br 0.689 0.100 0.208
Br 0.569 0.918 0.374
Br 0.470 0.843 0.011
Br 0.709 0.937 0.838
Br 0.474 0.385 0.468
Br 0.973 0.029 0.652
Br 0.112 0.048 0.099
Br 0.518 0.390 0.272
Br 0.356 0.134 0.923
Br 0.338 0.831 0.560
Br 0.591 0.239 0.735
Br 0.425 0.839 0.207
Br 0.831 0.181 0.379
Br 0.240 0.617 0.011
Br 0.971 0.199 0.826
Br 0.704 0.612 0.467
Br 0.235 0.292 0.641
Br 0.871 0.811 0.106
Br 0.752 0.629 0.272
Br 0.607 0.398 0.918
Br 0.071 0.577 0.554
Br 0.849 0.495 0.734
Br 0.191 0.600 0.206
Br 0.072 0.417 0.373
Br 0.974 0.342 0.013
Br 0.229 0.457 0.838
Br 0.969 0.886 0.465
Br 0.482 0.527 0.648
Br 0.613 0.548 0.098
Br 0.018 0.889 0.271
Br 0.873 0.652 0.924
Br 0.832 0.334 0.560
Br 0.098 0.733 0.744
Br 0.926 0.339 0.208
Br 0.330 0.681 0.380
Gd has 7 Br at 2.81–2.99 Å; Ho has 6 Br at 2.75–2.80 Å; Sc has 6 Br at 2.62–2.66 Å; Sn has 6 or 7 Br at 2.81–3.37 Å (uncounted ones from 3.38).
Volume 30.39 Å³/atom. Energy +0.4 meV/atom.

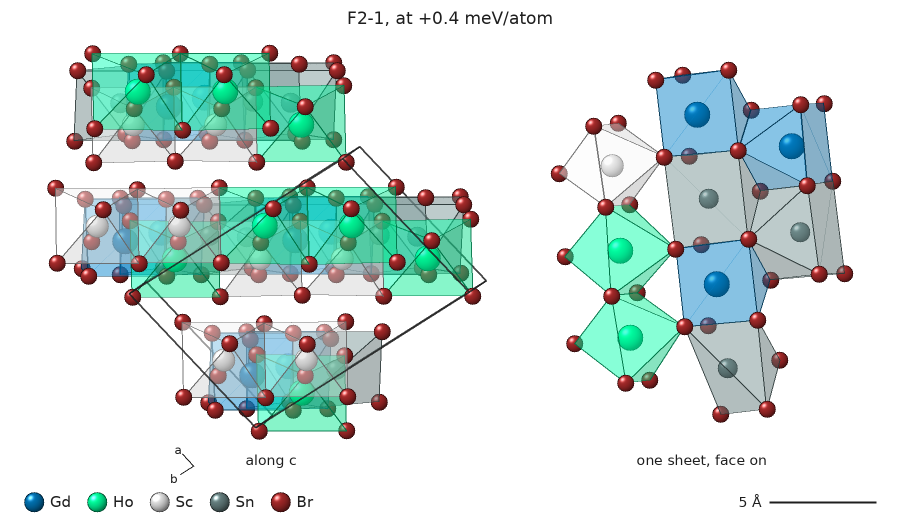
F2-1, at +0.4 meV/atom, seen along c (left) and as part of one sheet, face on (right), with its conventional cell outlined. Polyhedra are drawn round Gd, Ho, Sc and Sn.

The special quasirandom structure of F2, relaxed:
P1; a 8.795, b 11.884, c 18.224, α 87.5, β 79.9, γ 80.0
Gd 0.488 0.169 0.359
Gd 0.266 0.070 0.607
Gd 0.187 0.799 0.108
Gd 0.526 0.316 0.604
Ho 0.430 0.908 0.876
Ho 0.000 0.671 0.368
Ho 0.779 0.566 0.610
Ho 0.750 0.423 0.355
Sc 0.257 0.899 0.329
Sc 0.942 0.549 0.122
Sc 0.929 0.427 0.883
Sc 0.167 0.667 0.875
Sn 0.432 0.067 0.098
Sn 0.701 0.165 0.881
Sn 0.687 0.298 0.120
Sn 0.021 0.825 0.608
Br 0.758 0.085 0.021
Br 0.466 0.681 0.836
Br 0.207 0.160 0.467
Br 0.694 0.787 0.646
Br 0.373 0.302 0.105
Br 0.239 0.112 0.281
Br 0.118 0.875 0.936
Br 0.581 0.094 0.542
Br 0.340 0.005 0.748
Br 0.657 0.092 0.216
Br 0.515 0.924 0.377
Br 0.486 0.819 0.015
Br 0.734 0.926 0.833
Br 0.466 0.387 0.455
Br 0.953 0.057 0.650
Br 0.109 0.036 0.106
Br 0.514 0.382 0.272
Br 0.370 0.122 0.942
Br 0.338 0.846 0.561
Br 0.586 0.252 0.740
Br 0.419 0.829 0.201
Br 0.805 0.187 0.371
Br 0.223 0.595 0.016
Br 0.014 0.217 0.845
Br 0.708 0.628 0.460
Br 0.211 0.303 0.646
Br 0.874 0.774 0.104
Br 0.771 0.633 0.275
Br 0.645 0.403 0.935
Br 0.069 0.595 0.531
Br 0.858 0.492 0.745
Br 0.169 0.590 0.202
Br 0.060 0.433 0.372
Br 0.007 0.376 0.019
Br 0.226 0.454 0.837
Br 0.002 0.890 0.443
Br 0.465 0.548 0.639
Br 0.655 0.552 0.110
Br 0.011 0.865 0.265
Br 0.873 0.645 0.920
Br 0.835 0.347 0.547
Br 0.111 0.746 0.749
Br 0.938 0.359 0.209
Br 0.315 0.677 0.365
Gd has 6 or 7 Br at 2.66–3.15 Å; Ho has 6 to 8 Br at 2.69–3.24 Å; Sc has 6 or 7 Br at 2.54–3.05 Å; Sn has 6 or 7 Br at 2.76–3.33 Å (uncounted ones from 3.33).
Volume 30.77 Å³/atom. Energy +32.6 meV/atom.

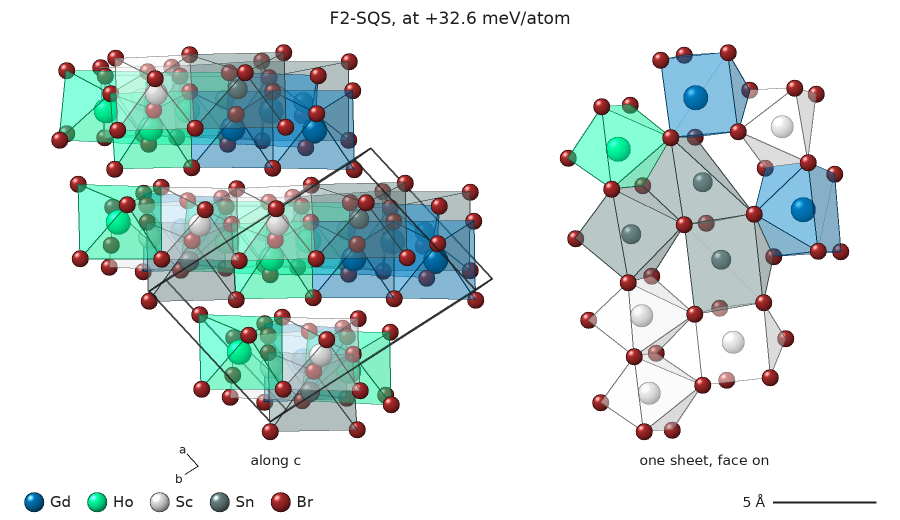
F2-SQS, at +32.6 meV/atom, seen along c (left) and as part of one sheet, face on (right), with its conventional cell outlined. Polyhedra are drawn round Gd, Ho, Sc and Sn.

## Framework F3

Framework F3 was taken from state S337. In its cell of 60 atoms, Sc, Sn, Gd and Ho share sites, which gives 63063000 arrangements. With the shared sites taken as alike it has space group P1, and 4 symmetry operations map the cell on itself. 1626 distinct ones were relaxed. A lattice cluster expansion proposed most of them, by importance sampling, but every energy is the potential's own. In 116 the atoms left the framework as they relaxed.

The lowest ordering of F3:
P1; a 8.770, b 11.893, c 18.024, α 88.1, β 80.8, γ 79.3
Gd 0.297 0.616 0.147
Gd 0.864 0.228 0.386
Gd 0.799 0.116 0.147
Gd 0.362 0.728 0.386
Ho 0.024 0.235 0.902
Ho 0.131 0.613 0.632
Ho 0.386 0.871 0.633
Ho 0.770 0.977 0.901
Sc 0.879 0.364 0.628
Sc 0.276 0.484 0.906
Sc 0.518 0.725 0.906
Sc 0.638 0.123 0.628
Sn 0.023 0.378 0.153
Sn 0.138 0.466 0.381
Sn 0.524 0.877 0.152
Sn 0.638 0.967 0.381
Br 0.200 0.545 0.773
Br 0.820 0.583 0.668
Br 0.034 0.147 0.235
Br 0.938 0.989 0.407
Br 0.077 0.010 0.852
Br 0.084 0.149 0.040
Br 0.175 0.388 0.582
Br 0.127 0.696 0.298
Br 0.810 0.421 0.494
Br 0.220 0.702 0.947
Br 0.724 0.355 0.126
Br 0.948 0.307 0.763
Br 0.077 0.840 0.679
Br 0.300 0.407 0.234
Br 0.179 0.225 0.401
Br 0.815 0.746 0.864
Br 0.350 0.424 0.038
Br 0.936 0.145 0.589
Br 0.862 0.436 0.299
Br 0.076 0.696 0.492
Br 0.981 0.460 0.953
Br 0.982 0.618 0.133
Br 0.692 0.051 0.763
Br 0.340 0.103 0.668
Br 0.535 0.646 0.235
Br 0.437 0.489 0.409
Br 0.568 0.512 0.858
Br 0.580 0.650 0.038
Br 0.693 0.906 0.583
Br 0.627 0.197 0.299
Br 0.307 0.924 0.492
Br 0.713 0.205 0.947
Br 0.222 0.855 0.128
Br 0.456 0.800 0.772
Br 0.585 0.337 0.674
Br 0.799 0.907 0.235
Br 0.677 0.727 0.402
Br 0.334 0.267 0.864
Br 0.853 0.921 0.040
Br 0.442 0.642 0.588
Br 0.363 0.936 0.298
Br 0.580 0.194 0.495
Br 0.464 0.941 0.952
Br 0.483 0.117 0.132
Gd has 7 Br at 2.81–3.00 Å; Ho has 6 Br at 2.75–2.80 Å; Sc has 6 Br at 2.61–2.66 Å; Sn has 6 or 7 Br at 2.81–3.37 Å (uncounted ones from 3.38).
Volume 30.39 Å³/atom. Energy +0.4 meV/atom.

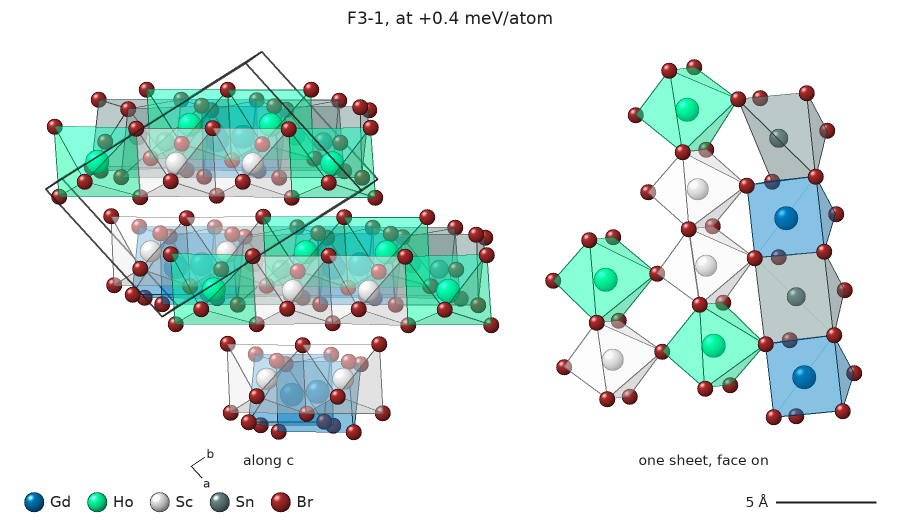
F3-1, at +0.4 meV/atom, seen along c (left) and as part of one sheet, face on (right), with its conventional cell outlined. Polyhedra are drawn round Gd, Ho, Sc and Sn.

The special quasirandom structure of F3, relaxed:
P1; a 8.801, b 11.662, c 18.164, α 98.0, β 92.4, γ 99.8
Gd 0.456 0.374 0.103
Gd 0.766 0.911 0.855
Gd 0.373 0.240 0.611
Gd 0.691 0.092 0.113
Ho 0.941 0.546 0.375
Ho 0.127 0.490 0.616
Ho 0.214 0.302 0.364
Ho 0.515 0.170 0.850
Sc 0.945 0.872 0.085
Sc 0.266 0.426 0.876
Sc 0.027 0.657 0.840
Sc 0.448 0.050 0.376
Sn 0.900 0.755 0.600
Sn 0.173 0.623 0.116
Sn 0.643 0.993 0.617
Sn 0.696 0.798 0.367
Br 0.268 0.358 0.223
Br 0.910 0.305 0.326
Br 0.032 0.847 0.770
Br 0.960 0.997 0.604
Br 0.010 0.106 0.104
Br 0.046 0.887 0.950
Br 0.248 0.539 0.418
Br 0.116 0.298 0.695
Br 0.868 0.489 0.516
Br 0.174 0.379 0.023
Br 0.736 0.664 0.865
Br 0.005 0.643 0.250
Br 0.159 0.062 0.328
Br 0.276 0.591 0.774
Br 0.216 0.725 0.607
Br 0.759 0.343 0.136
Br 0.266 0.650 0.953
Br 0.998 0.778 0.444
Br 0.890 0.547 0.706
Br 0.112 0.268 0.508
Br 0.882 0.645 0.054
Br 0.968 0.432 0.867
Br 0.781 0.912 0.199
Br 0.389 0.829 0.327
Br 0.498 0.364 0.773
Br 0.439 0.483 0.601
Br 0.511 0.614 0.141
Br 0.543 0.404 0.954
Br 0.727 0.049 0.423
Br 0.632 0.802 0.708
Br 0.340 0.020 0.508
Br 0.664 0.873 0.013
Br 0.205 0.192 0.867
Br 0.528 0.121 0.245
Br 0.637 0.538 0.338
Br 0.773 0.110 0.770
Br 0.688 0.244 0.608
Br 0.220 0.869 0.139
Br 0.767 0.149 0.954
Br 0.496 0.282 0.429
Br 0.365 0.062 0.705
Br 0.596 0.762 0.502
Br 0.408 0.128 0.045
Br 0.445 0.933 0.863
Gd has 6 to 8 Br at 2.74–3.16 Å; Ho has 6 or 7 Br at 2.71–3.08 Å; Sc has 6 or 7 Br at 2.56–3.08 Å; Sn has 5 to 8 Br at 2.71–3.34 Å.
Volume 30.25 Å³/atom. Energy +32.0 meV/atom.

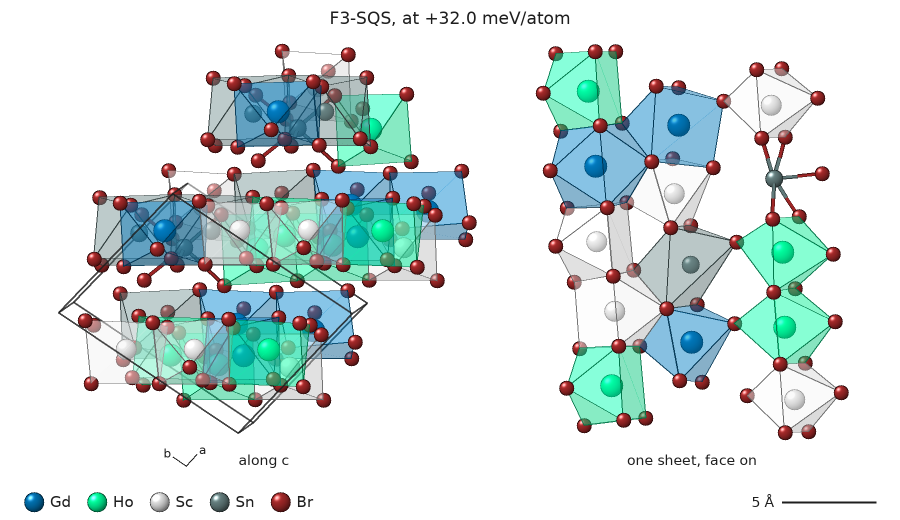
F3-SQS, at +32.0 meV/atom, seen along c (left) and as part of one sheet, face on (right), with its conventional cell outlined. Polyhedra are drawn round Gd, Ho, Sc and Sn where four to nine neighbours enclose it.

## Competing phases

173 phases of these elements were relaxed in the same potential. They are known or predicted structures, some with an element swapped. The lowest mixture of them with the composition GdHoScSnBr11, by shares of the atoms, with formation energies in eV per atom:
0.2000 of SnBr2 (Pnma), -0.8460
0.2667 of HoBr3 (C2/m), -2.1360
0.2667 of ScBr3 (R-3), -1.9668
The mixture's formation energy is -1.8307 and that of the lowest state of GdHoScSnBr11 is -1.8049 eV per atom, so the crystal lies 25.8 meV/atom above the mixture at 0 K, without zero-point energy. A competing phase that the list lacks would raise that height.

Other phases, with the space group that each started in, its formation energy in eV per atom and its height in meV per atom above that mixture's plane, which isn't unique, as the mixture has fewer phases than elements:
SnBr4 (P21/c) -0.775, 0
SnBr4 (Pa-3) -0.775, 0
ScBr3 (C2/m) -1.965, +2
SnBr2 (P63/m) -0.842, +4
SnBr2 (C2/c) -0.839, +7
SnBr4 (P-43m) -0.762, +14
SnBr2 (C2/m) -0.832, +14
HoBr3 (Cmcm) -2.122, +14
GdScBr6 (C2) -2.025, +22
HoBr3 (P63/m) -2.095, +41
SnBr3 (C2/m) -0.711, +90
ScBr4 (C2/m) -1.540, +168
HoBr4 (C2/m) -1.673, +170
Sn2Br13 (P-1) -0.443, +297
Ho2Br5 (P21/m) -2.043, +303
Br2 (Cmce) 0.000, +669
ScBr2 (R3m) -1.719, +680
Br2 (Fddd) 0.056, +725
HoBr2 (P63/mmc) -1.852, +773
Br2 (Immm) 0.234, +903
Sc7Br12 (R-3) -1.609, +973
Sc5Br8 (C2/m) -1.629, +1037
Sc2Br3 (C2/m) -1.612, +1134
Sc2Br3 (C2/m) -1.612, +1134
Sn (Fd-3m) 0.000, +1200
Ho5Br8 (C2/m) -1.718, +1208
Sn (I41/amd) 0.037, +1236
Sc7Br10 (C2/m) -1.560, +1247
Sn (Pm-3n) 0.063, +1262
Sn (I4/mmm) 0.085, +1285
Ho2Br3 (C2/m) -1.691, +1325
Br2 (Pm-3m) 0.758, +1427
Gd2SnBr2 (P-3m1) -1.494, +1616
Ho6Br7 (C2/m) -1.443, +1934
ScBr (R-3m) -1.286, +1979
ScSn3 (Cmcm) -0.379, +1986
GdSn3 (Pm-3m) -0.506, +2020
Sc2Sn5 (Pmmn) -0.439, +2092
Gd5Sn13 (Immm) -0.580, +2093
GdSn3 (Amm2) -0.416, +2109
Gd2Sn5 (Pmmn) -0.595, +2120
Gd2Sn5 (Cmmm) -0.581, +2134
Sc3Sn7 (Cmmm) -0.435, +2163
Gd3Sn7 (Cmmm) -0.621, +2169
Gd5Sn11 (Immm) -0.645, +2212
ScSn2 (I41/amd) -0.520, +2233
ScSn2 (Cmcm) -0.519, +2234
HoBr (R-3m) -1.368, +2235
GdSn2 (Cmcm) -0.682, +2286
HoBr (P-3m1) -1.313, +2290
GdSn2 (Cmmm) -0.676, +2292
Gd3Sn5 (Cmcm) -0.701, +2488
Gd3Sn5 (Fdd2) -0.670, +2518
Gd2Sn3 (P-1) -0.743, +2578
Gd3Sn4 (Cmcm) -0.763, +2710
ScSn (I41/amd) -0.722, +2808
ScSn (Cmcm) -0.666, +2864
Sc11Sn10 (I4/mmm) -0.695, +2945
Gd5Sn3Br (P63/mcm) -1.090, +2997
GdSn (Cmcm) -0.854, +2997
Sc6Sn5 (Ibam) -0.740, +3002
GdSn (Pnma) -0.841, +3011
Sc5Sn4 (Pnma) -0.735, +3054
Ho5Sn3Br (P63/mcm) -1.046, +3059
Gd2Sc3Sn4 (P21/c) -0.853, +3079
Ho2Sc3Sn4 (P21/c) -0.845, +3094
Gd11Sn10 (I4/mmm) -0.866, +3112
Sc4Sn3 (I-43d) -0.725, +3137
Gd5Sn4 (Pnma) -0.877, +3269
Sc5Sn3 (P63/mcm) -0.766, +3346
Gd4Sn3 (I-43d) -0.845, +3385
Ho5Sc5Sn6 (Amm2) -0.812, +3511
Ho3Sc2Sn3 (P63/mcm) -0.823, +3543
Sc2Sn (Pnma) -0.638, +3669
Gd5Sn3 (P63/mcm) -0.830, +3684
Gd5Sn3 (I4/mcm) -0.828, +3686
GdScSn (I4/mmm) -0.743, +3778
Sc3Sn (P63/mmc) -0.482, +4212
Sc3Sn (I4/mmm) -0.458, +4237
Sc3Sn (Pm-3m) -0.451, +4244
Gd3Sn (Pm-3m) -0.532, +4645
Gd3Sn (I4/mmm) -0.483, +4695
Sc5Sn (Cmmm) -0.300, +4783
Sc8Sn (I4/mmm) -0.168, +5174
Sc (P63/mmc) 0.000, +5860
Sc (Fm-3m) 0.056, +5916
Sc (Im-3m) 0.091, +5951
HoSc5 (Cm) 0.012, +5985
HoSc8 (I4/mmm) 0.054, +5989
HoSc7 (Immm) 0.046, +5990
Ho3Sc13 (Amm2) 0.014, +6001
HoSc3 (P63/mmc) -0.004, +6025
GdSc3 (Imm2) 0.039, +6060
Ho2Sc7 (P-62m) 0.053, +6063
HoSc2 (Cmcm) 0.014, +6099
Ho3Sc5 (Pmm2) 0.024, +6138
HoSc (P-6m2) 0.038, +6236
Ho3Sc2 (C2/c) 0.016, +6281
Ho4Sc3 (Immm) 0.054, +6301
Ho5Sc3 (Pmm2) 0.022, +6305
Ho7Sc5 (Cm) 0.055, +6310
Gd2Sc (I4/mmm) 0.063, +6352
Ho2Sc (I4/mmm) 0.052, +6363
Gd3Sc (P63/mmc) 0.023, +6366
Ho3Sc (P63/mmc) 0.011, +6379
Ho7Sc3 (C2/m) 0.049, +6383
Ho8Sc3 (R-3m) 0.053, +6405
Gd5Sc (P-62m) 0.021, +6417
Ho3Sc (R-3m) 0.051, +6419
Ho13Sc3 (Amm2) 0.013, +6422
Ho7Sc2 (P-31m) 0.047, +6433
Ho5Sc (P-62m) 0.011, +6435
Ho4Sc (R-3m) 0.047, +6448
Ho7Sc (P-6m2) 0.009, +6461
Ho7Sc (Fm-3m) 0.038, +6490
Gd3Ho (P63/mmc) -0.020, +6491
Gd5Ho (P-62m) -0.014, +6495
Gd7Ho (P-6m2) -0.011, +6497
Ho8Sc (I4/mmm) 0.037, +6498
Gd13Ho3 (Amm2) -0.011, +6498
Gd (P63/mmc) 0.000, +6504
GdHo (P-6m2) -0.013, +6506
Gd (R-3m) 0.010, +6514
GdHo3 (P63/mmc) -0.012, +6516
Gd2Ho (P-6m2) 0.003, +6518
Gd3Ho (I4/mmm) 0.006, +6518
Gd (P63/mmc) 0.014, +6518
Gd3Ho (Pm-3m) 0.006, +6518
Gd3Ho13 (Amm2) -0.007, +6524
GdHo2 (R-3m) -0.001, +6524
GdHo5 (Cm) -0.006, +6525
GdHo7 (P-6m2) -0.006, +6527
Ho (P63/mmc) 0.000, +6536
Ho (R-3m) 0.008, +6544
GdHo3 (I4/mmm) 0.018, +6546
GdHo3 (Pm-3m) 0.019, +6547
Ho (P63/mmc) 0.012, +6549
GdHo5 (Cmmm) 0.022, +6553

## The polymorphs against temperature

A polymorph is one ordered structure, or one framework with all its orderings, and states of nearly the same structure count as one. Its free energy is its static energy, with the free energy of its own orderings if it has any, plus harmonic vibrations, which for a framework are interpolated between those of up to three orderings. The symmetry copies of a framework's lowest ordering don't count as entropy in it, though some may remain where its symmetry wasn't found. Polymorphs don't mix: at each temperature the crystal takes the one of lowest free energy. The harmonic estimate flatters floppy frameworks, above all when hot, and knows nothing of melting. Orderings are worked out for only a few frameworks at most, so any other polymorph has no entropy of mixing, and its free energy is an upper bound.

The products are the lowest mixture of the competing phases at each temperature, as ordered harmonic solids or ideal gases at 1 bar. There are no liquids, so a temperature at which a gas appears is rough. They form no solid solutions, which flatters a hot crystal. Nothing here says how fast it would split. SnBr2 had over 1% of imaginary modes in a small supercell, which were counted as real, so the products' free energy is rough.

